# The melt: density, structure, diffusion and viscosity: Na4Li4In5Cu5P6, polymorph S4

The nominal charges in Na4Li4In5Cu5P6 are Na +1, Li +1, In +1, Cu +1 and P -3.

Classical molecular dynamics of the melt in a learned interatomic potential, with diffusion from mean squared displacements and viscosity from the Green–Kubo relation. A melt has no memory of a polymorph, so this holds for the composition. The box holds 384 atoms for 82 ps, so the melt cannot part into two liquids or lose a gas as a real one might, and diffusion in so small a box is somewhat too slow. The nuclei are classical, and the potential has no explicit electrons.

A box of 384 atoms was melted at 1520 K and drawn out into a cube. Copies were run at 1.05, 1.2 and 1.35 times 1080 K, from which a slab of polymorph S4 showed signs of melting beside its melt in the runs on the crystal. The melting point may lie well below that. Each settled for 12 ps and was measured for 20 ps at zero pressure, and then ran for 50 ps at its mean volume with a weak thermostat. The time step was 2 fs.

A run is left out if it swelled to over 2.5 times the volume of the crystal at rest, as when something boils off, or if its volume drifted steadily by over 6% from the first three tenths of the measured stretch to the last three. So is any run hotter than one that swelled.

| T (K) | Volume over the crystal's | Drift (%) | Kept |
| --- | --- | --- | --- |
| 1130 | 1.19 ± 0.01 | 0.2 | yes |
| 1300 | 1.21 ± 0.01 | 1.9 | yes |
| 1460 | 1.24 ± 0.01 | -0.2 | yes |

## Density and heat capacity

The enthalpy is measured from the crystal at rest, whose volume is 18.37 Å³ per atom. Errors are from five blocks, and are doubled, since a melt's blocks are correlated. The density is 1.66054 × 49.891/V, where 49.891 is the mean atomic mass.

| T set (K) | T found (K) | Enthalpy (meV/atom) | V (Å³/atom) | Density (g/cm³) |
| --- | --- | --- | --- | --- |
| 1130 | 1142 | 464.4 ± 7.2 | 21.81 ± 0.15 | 3.799 ± 0.026 |
| 1300 | 1304 | 524.6 ± 8.4 | 22.22 ± 0.26 | 3.728 ± 0.044 |
| 1460 | 1447 | 582.9 ± 12.4 | 22.82 ± 0.13 | 3.630 ± 0.020 |

A melt that is still settling, or boiling, shows a drift. These are successive tenths of each measured stretch, as the enthalpy and V.

| Tenth | 1130 K | 1300 K | 1460 K |
| --- | --- | --- | --- |
| 1 | 469.2, 21.57 | 507.5, 21.79 | 580.7, 23.04 |
| 2 | 474.3, 21.85 | 520.1, 21.82 | 585.0, 22.75 |
| 3 | 461.4, 21.73 | 520.0, 22.07 | 586.3, 22.58 |
| 4 | 474.8, 22.02 | 510.9, 22.20 | 591.2, 22.72 |
| 5 | 474.8, 22.07 | 527.8, 22.51 | 599.7, 23.04 |
| 6 | 466.3, 21.99 | 530.3, 22.51 | 604.9, 23.01 |
| 7 | 454.3, 21.57 | 536.7, 22.41 | 576.2, 22.87 |
| 8 | 456.3, 21.63 | 532.5, 22.60 | 555.4, 22.64 |
| 9 | 451.6, 21.81 | 526.2, 21.88 | 561.0, 22.71 |
| 10 | 460.6, 21.84 | 533.7, 22.43 | 589.0, 22.87 |

A straight line's slope is Σ (T − T̄) y / Σ (T − T̄)², with the temperatures found, and its error is from the points' errors or their scatter, whichever is larger. With y = ln V the expansion is 6.91/46573 = 148 ± 29 × 10⁻⁶/K, and with y the enthalpy the heat capacity is 18087/46573 = 0.3884 meV/K per atom, or 4.51 ± 0.54 k.

## Structure

g(r) is the density of one element's atoms at a distance r from another's, over their mean density. It was gathered in steps of 0.05 Å, and is printed in steps of 0.1 Å from the first that isn't empty.

At 1130 K:

| r (Å) | Li–Li | Li–Na | Li–P | Li–Cu | Li–In | Na–Na | Na–P | Na–Cu | Na–In | P–P | P–Cu | P–In | Cu–Cu | Cu–In | In–In |
| --- | --- | --- | --- | --- | --- | --- | --- | --- | --- | --- | --- | --- | --- | --- | --- |
| 1.85 | 0.01 | 0 | 0 | 0 | 0 | 0 | 0 | 0 | 0 | 0 | 0 | 0 | 0 | 0 | 0 |
| 1.95 | 0.01 | 0 | 0.02 | 0.01 | 0 | 0 | 0 | 0 | 0 | 0.01 | 0.10 | 0 | 0 | 0 | 0 |
| 2.05 | 0.01 | 0 | 0.14 | 0.04 | 0 | 0 | 0 | 0 | 0 | 0.13 | 1.25 | 0 | 0.02 | 0 | 0 |
| 2.15 | 0.15 | 0 | 0.64 | 0.19 | 0 | 0 | 0 | 0 | 0 | 0.42 | 4.44 | 0 | 0.11 | 0 | 0 |
| 2.25 | 0.23 | 0.02 | 1.98 | 0.54 | 0.01 | 0.01 | 0 | 0.01 | 0 | 0.48 | 6.36 | 0.05 | 0.67 | 0.05 | 0 |
| 2.35 | 0.50 | 0.08 | 3.22 | 0.83 | 0.05 | 0.01 | 0.07 | 0.07 | 0 | 0.31 | 5.51 | 0.44 | 1.80 | 0.33 | 0 |
| 2.45 | 0.85 | 0.19 | 4.26 | 1.51 | 0.16 | 0.05 | 0.35 | 0.21 | 0 | 0.18 | 3.43 | 1.60 | 2.56 | 1.05 | 0.01 |
| 2.55 | 1.12 | 0.33 | 4.20 | 1.89 | 0.39 | 0.13 | 1.00 | 0.43 | 0.03 | 0.06 | 2.03 | 2.67 | 2.88 | 1.95 | 0.10 |
| 2.65 | 1.58 | 0.54 | 3.56 | 2.13 | 0.77 | 0.33 | 1.97 | 0.82 | 0.09 | 0.02 | 1.12 | 2.95 | 2.79 | 2.64 | 0.46 |
| 2.75 | 1.63 | 0.90 | 2.87 | 1.99 | 1.15 | 0.42 | 2.76 | 1.11 | 0.26 | 0.01 | 0.71 | 2.46 | 2.28 | 2.68 | 1.07 |
| 2.85 | 1.91 | 1.13 | 2.29 | 1.91 | 1.40 | 0.67 | 3.15 | 1.47 | 0.56 | 0.02 | 0.46 | 1.90 | 1.91 | 2.50 | 1.97 |
| 2.95 | 1.90 | 1.31 | 1.63 | 1.73 | 1.54 | 0.99 | 3.02 | 1.54 | 0.87 | 0.03 | 0.38 | 1.35 | 1.52 | 2.04 | 2.32 |
| 3.05 | 1.73 | 1.53 | 1.29 | 1.52 | 1.61 | 1.18 | 2.69 | 1.58 | 1.27 | 0.03 | 0.28 | 1.00 | 1.19 | 1.82 | 2.58 |
| 3.15 | 1.76 | 1.57 | 0.99 | 1.46 | 1.60 | 1.46 | 2.23 | 1.48 | 1.55 | 0.05 | 0.26 | 0.74 | 1.01 | 1.52 | 2.50 |
| 3.25 | 1.48 | 1.63 | 0.87 | 1.15 | 1.48 | 1.64 | 1.94 | 1.39 | 1.69 | 0.06 | 0.26 | 0.65 | 0.89 | 1.26 | 2.24 |
| 3.35 | 1.50 | 1.62 | 0.71 | 1.09 | 1.39 | 1.72 | 1.56 | 1.29 | 1.66 | 0.11 | 0.28 | 0.61 | 0.79 | 1.12 | 1.92 |
| 3.45 | 1.36 | 1.47 | 0.64 | 0.95 | 1.25 | 1.82 | 1.33 | 1.20 | 1.61 | 0.20 | 0.32 | 0.60 | 0.67 | 0.99 | 1.76 |
| 3.55 | 1.25 | 1.39 | 0.54 | 0.84 | 1.12 | 1.67 | 1.10 | 1.08 | 1.66 | 0.32 | 0.36 | 0.54 | 0.73 | 0.88 | 1.59 |
| 3.65 | 1.01 | 1.26 | 0.53 | 0.83 | 1.02 | 1.55 | 0.94 | 1.00 | 1.46 | 0.51 | 0.39 | 0.55 | 0.77 | 0.84 | 1.30 |
| 3.75 | 0.96 | 1.17 | 0.52 | 0.81 | 0.90 | 1.54 | 0.88 | 0.89 | 1.29 | 0.71 | 0.45 | 0.57 | 0.81 | 0.76 | 1.16 |
| 3.85 | 0.94 | 1.13 | 0.53 | 0.82 | 0.86 | 1.47 | 0.79 | 0.92 | 1.12 | 1.05 | 0.52 | 0.65 | 0.86 | 0.79 | 1.12 |
| 3.95 | 0.89 | 1.01 | 0.52 | 0.86 | 0.79 | 1.34 | 0.71 | 0.82 | 1.08 | 1.35 | 0.65 | 0.70 | 0.91 | 0.77 | 1.02 |
| 4.05 | 0.91 | 0.93 | 0.55 | 0.89 | 0.77 | 1.17 | 0.70 | 0.79 | 0.99 | 1.64 | 0.67 | 0.78 | 0.97 | 0.78 | 0.94 |
| 4.15 | 0.89 | 0.83 | 0.59 | 0.97 | 0.73 | 1.11 | 0.71 | 0.79 | 0.88 | 1.94 | 0.80 | 0.87 | 1.05 | 0.82 | 0.89 |
| 4.25 | 0.93 | 0.82 | 0.64 | 1.02 | 0.77 | 1.00 | 0.68 | 0.77 | 0.84 | 2.22 | 0.88 | 0.91 | 1.03 | 0.83 | 0.87 |
| 4.35 | 1.04 | 0.82 | 0.70 | 1.07 | 0.78 | 0.96 | 0.67 | 0.81 | 0.77 | 2.39 | 0.98 | 0.98 | 1.09 | 0.89 | 0.80 |
| 4.45 | 1.02 | 0.83 | 0.74 | 1.13 | 0.75 | 0.88 | 0.70 | 0.84 | 0.78 | 2.29 | 1.07 | 1.04 | 1.03 | 0.92 | 0.87 |
| 4.55 | 1.11 | 0.90 | 0.79 | 1.13 | 0.84 | 0.88 | 0.74 | 0.92 | 0.70 | 2.05 | 1.12 | 1.07 | 0.99 | 0.95 | 0.80 |
| 4.65 | 1.09 | 0.87 | 0.88 | 1.13 | 0.86 | 0.83 | 0.74 | 0.96 | 0.74 | 1.72 | 1.18 | 1.10 | 1.00 | 1.02 | 0.89 |
| 4.75 | 1.11 | 0.94 | 0.89 | 1.10 | 0.95 | 0.81 | 0.78 | 1.03 | 0.76 | 1.58 | 1.15 | 1.09 | 0.91 | 1.04 | 0.86 |
| 4.85 | 1.13 | 0.95 | 0.93 | 1.03 | 0.97 | 0.79 | 0.83 | 1.05 | 0.78 | 1.36 | 1.20 | 1.10 | 0.94 | 1.08 | 0.90 |
| 4.95 | 1.16 | 0.98 | 1.01 | 1.01 | 0.99 | 0.79 | 0.85 | 1.07 | 0.80 | 1.17 | 1.18 | 1.06 | 0.89 | 1.05 | 0.93 |
| 5.05 | 1.09 | 1.07 | 1.03 | 1.00 | 1.03 | 0.88 | 0.88 | 1.09 | 0.86 | 1.04 | 1.13 | 1.06 | 0.92 | 1.04 | 0.96 |
| 5.15 | 1.04 | 1.11 | 1.05 | 0.97 | 1.03 | 0.97 | 0.90 | 1.06 | 0.91 | 0.99 | 1.14 | 1.00 | 0.98 | 1.05 | 1.04 |
| 5.25 | 1.01 | 1.07 | 1.07 | 0.97 | 1.01 | 1.01 | 0.94 | 1.08 | 0.92 | 0.91 | 1.08 | 1.03 | 0.96 | 1.07 | 1.05 |
| 5.35 | 0.98 | 1.10 | 1.09 | 0.96 | 0.96 | 1.07 | 0.96 | 1.04 | 0.96 | 0.83 | 1.08 | 1.01 | 0.94 | 1.06 | 1.07 |
| 5.45 | 1.00 | 1.10 | 1.10 | 1.00 | 1.04 | 1.08 | 1.03 | 0.98 | 0.98 | 0.84 | 1.03 | 1.00 | 0.96 | 1.03 | 1.04 |
| 5.55 | 0.91 | 1.08 | 1.08 | 0.97 | 1.01 | 1.10 | 1.03 | 0.98 | 0.97 | 0.77 | 1.02 | 0.98 | 0.96 | 1.06 | 1.01 |
| 5.65 | 0.95 | 1.05 | 1.09 | 0.96 | 1.03 | 1.08 | 1.06 | 0.97 | 1.01 | 0.76 | 1.03 | 1.00 | 0.92 | 1.04 | 1.06 |
| 5.75 | 0.94 | 1.04 | 1.09 | 0.95 | 1.03 | 1.09 | 1.10 | 0.98 | 1.00 | 0.73 | 1.04 | 0.98 | 0.96 | 1.03 | 1.03 |
| 5.85 | 0.92 | 0.99 | 1.07 | 0.98 | 1.04 | 1.13 | 1.09 | 0.98 | 1.03 | 0.75 | 1.06 | 0.97 | 0.96 | 1.03 | 1.05 |
| 5.95 | 0.90 | 1.02 | 1.07 | 0.99 | 1.02 | 1.08 | 1.08 | 0.98 | 1.02 | 0.74 | 1.07 | 0.98 | 0.99 | 1.03 | 1.07 |

At 1300 K:

| r (Å) | Li–Li | Li–Na | Li–P | Li–Cu | Li–In | Na–Na | Na–P | Na–Cu | Na–In | P–P | P–Cu | P–In | Cu–Cu | Cu–In | In–In |
| --- | --- | --- | --- | --- | --- | --- | --- | --- | --- | --- | --- | --- | --- | --- | --- |
| 1.85 | 0.01 | 0 | 0 | 0 | 0 | 0 | 0 | 0 | 0 | 0 | 0 | 0 | 0 | 0 | 0 |
| 1.95 | 0 | 0 | 0.01 | 0.02 | 0 | 0 | 0 | 0 | 0 | 0.04 | 0.16 | 0 | 0 | 0 | 0 |
| 2.05 | 0.02 | 0 | 0.23 | 0.08 | 0 | 0 | 0 | 0 | 0 | 0.28 | 1.47 | 0 | 0.01 | 0 | 0 |
| 2.15 | 0.18 | 0.02 | 0.91 | 0.31 | 0 | 0 | 0 | 0.01 | 0 | 0.59 | 4.35 | 0 | 0.20 | 0 | 0 |
| 2.25 | 0.28 | 0.04 | 2.04 | 0.66 | 0.02 | 0.01 | 0.02 | 0.04 | 0 | 0.61 | 5.99 | 0.09 | 0.89 | 0.06 | 0 |
| 2.35 | 0.44 | 0.11 | 3.16 | 1.11 | 0.10 | 0.03 | 0.12 | 0.10 | 0 | 0.51 | 5.21 | 0.54 | 1.86 | 0.42 | 0 |
| 2.45 | 0.73 | 0.21 | 3.87 | 1.50 | 0.28 | 0.14 | 0.47 | 0.28 | 0.01 | 0.20 | 3.63 | 1.52 | 2.51 | 1.21 | 0.02 |
| 2.55 | 1.05 | 0.37 | 3.87 | 1.76 | 0.59 | 0.13 | 1.16 | 0.59 | 0.05 | 0.10 | 2.08 | 2.55 | 2.56 | 1.98 | 0.12 |
| 2.65 | 1.42 | 0.61 | 3.29 | 1.94 | 0.91 | 0.29 | 1.93 | 0.94 | 0.15 | 0.05 | 1.27 | 2.57 | 2.35 | 2.50 | 0.48 |
| 2.75 | 1.60 | 0.96 | 2.65 | 1.97 | 1.21 | 0.46 | 2.59 | 1.16 | 0.40 | 0.04 | 0.80 | 2.27 | 2.08 | 2.49 | 1.07 |
| 2.85 | 1.76 | 1.14 | 2.06 | 1.89 | 1.53 | 0.74 | 2.81 | 1.44 | 0.65 | 0.03 | 0.58 | 1.92 | 1.65 | 2.31 | 1.89 |
| 2.95 | 1.57 | 1.27 | 1.69 | 1.73 | 1.65 | 0.88 | 2.73 | 1.59 | 1.03 | 0.03 | 0.42 | 1.43 | 1.43 | 1.99 | 2.05 |
| 3.05 | 1.65 | 1.37 | 1.35 | 1.49 | 1.63 | 1.21 | 2.54 | 1.51 | 1.37 | 0.05 | 0.32 | 1.13 | 1.17 | 1.72 | 2.30 |
| 3.15 | 1.51 | 1.55 | 1.06 | 1.40 | 1.56 | 1.39 | 2.21 | 1.49 | 1.50 | 0.09 | 0.32 | 0.84 | 1.01 | 1.42 | 2.31 |
| 3.25 | 1.42 | 1.56 | 0.91 | 1.20 | 1.52 | 1.62 | 1.88 | 1.45 | 1.63 | 0.12 | 0.30 | 0.75 | 0.85 | 1.22 | 1.96 |
| 3.35 | 1.31 | 1.47 | 0.78 | 1.08 | 1.41 | 1.36 | 1.60 | 1.34 | 1.69 | 0.20 | 0.33 | 0.66 | 0.87 | 1.12 | 1.82 |
| 3.45 | 1.23 | 1.46 | 0.67 | 0.97 | 1.23 | 1.64 | 1.37 | 1.21 | 1.62 | 0.26 | 0.35 | 0.63 | 0.82 | 0.93 | 1.62 |
| 3.55 | 1.13 | 1.34 | 0.64 | 0.91 | 1.08 | 1.51 | 1.12 | 1.06 | 1.51 | 0.40 | 0.37 | 0.63 | 0.75 | 0.90 | 1.52 |
| 3.65 | 1.01 | 1.28 | 0.61 | 0.87 | 1.03 | 1.38 | 1.01 | 1.09 | 1.46 | 0.55 | 0.45 | 0.62 | 0.76 | 0.83 | 1.30 |
| 3.75 | 0.98 | 1.15 | 0.56 | 0.85 | 0.93 | 1.48 | 0.92 | 0.93 | 1.34 | 0.72 | 0.50 | 0.65 | 0.83 | 0.82 | 1.14 |
| 3.85 | 0.89 | 1.09 | 0.59 | 0.84 | 0.92 | 1.36 | 0.83 | 0.89 | 1.24 | 1.02 | 0.57 | 0.70 | 0.84 | 0.79 | 1.05 |
| 3.95 | 0.90 | 1.01 | 0.58 | 0.83 | 0.84 | 1.24 | 0.78 | 0.87 | 1.13 | 1.29 | 0.63 | 0.72 | 0.84 | 0.87 | 0.97 |
| 4.05 | 0.85 | 0.93 | 0.58 | 0.89 | 0.76 | 1.21 | 0.73 | 0.84 | 1.04 | 1.55 | 0.70 | 0.81 | 0.95 | 0.83 | 0.98 |
| 4.15 | 0.93 | 0.89 | 0.66 | 0.92 | 0.78 | 1.14 | 0.74 | 0.81 | 0.94 | 1.79 | 0.78 | 0.86 | 0.98 | 0.84 | 0.85 |
| 4.25 | 0.94 | 0.84 | 0.68 | 0.98 | 0.78 | 0.93 | 0.71 | 0.84 | 0.89 | 1.98 | 0.86 | 0.90 | 1.05 | 0.88 | 0.80 |
| 4.35 | 0.95 | 0.86 | 0.73 | 1.04 | 0.80 | 0.97 | 0.71 | 0.83 | 0.85 | 2.13 | 0.95 | 0.95 | 1.00 | 0.91 | 0.84 |
| 4.45 | 0.99 | 0.83 | 0.77 | 1.08 | 0.82 | 0.85 | 0.74 | 0.92 | 0.80 | 2.12 | 1.03 | 1.04 | 0.98 | 0.96 | 0.78 |
| 4.55 | 1.08 | 0.84 | 0.81 | 1.13 | 0.83 | 0.81 | 0.77 | 0.94 | 0.82 | 1.89 | 1.08 | 1.05 | 1.01 | 0.97 | 0.86 |
| 4.65 | 1.13 | 0.92 | 0.86 | 1.10 | 0.87 | 0.75 | 0.76 | 1.01 | 0.79 | 1.74 | 1.10 | 1.07 | 0.89 | 1.00 | 0.80 |
| 4.75 | 1.14 | 0.97 | 0.88 | 1.10 | 0.94 | 0.83 | 0.81 | 0.99 | 0.80 | 1.44 | 1.11 | 1.05 | 0.90 | 1.02 | 0.83 |
| 4.85 | 1.09 | 1.01 | 0.94 | 1.03 | 0.95 | 0.82 | 0.80 | 1.06 | 0.81 | 1.30 | 1.15 | 1.07 | 0.92 | 1.03 | 0.88 |
| 4.95 | 1.13 | 0.98 | 1.01 | 0.95 | 1.01 | 0.83 | 0.87 | 1.10 | 0.85 | 1.22 | 1.12 | 1.07 | 0.94 | 1.06 | 0.88 |
| 5.05 | 1.12 | 1.04 | 1.01 | 0.97 | 0.99 | 0.84 | 0.92 | 1.09 | 0.90 | 1.07 | 1.12 | 1.05 | 0.92 | 1.04 | 0.92 |
| 5.15 | 1.09 | 1.07 | 1.03 | 0.98 | 1.02 | 0.89 | 0.91 | 1.11 | 0.91 | 1.03 | 1.11 | 1.05 | 0.93 | 1.03 | 0.92 |
| 5.25 | 1.07 | 1.12 | 1.03 | 0.93 | 1.03 | 0.91 | 0.89 | 1.10 | 0.95 | 0.96 | 1.05 | 1.02 | 0.92 | 1.08 | 0.96 |
| 5.35 | 1.01 | 1.07 | 1.06 | 0.93 | 1.01 | 0.97 | 0.99 | 1.05 | 0.97 | 0.89 | 1.07 | 1.04 | 0.93 | 1.06 | 0.96 |
| 5.45 | 0.99 | 1.11 | 1.05 | 0.94 | 1.03 | 0.99 | 0.99 | 1.01 | 0.97 | 0.90 | 1.04 | 1.01 | 0.92 | 1.07 | 1.04 |
| 5.55 | 0.96 | 1.07 | 1.04 | 0.98 | 1.01 | 1.02 | 1.03 | 0.99 | 1.01 | 0.82 | 1.05 | 1.01 | 0.91 | 1.06 | 1.06 |
| 5.65 | 0.94 | 1.04 | 1.07 | 0.92 | 1.05 | 1.00 | 1.03 | 1.02 | 1.02 | 0.80 | 1.02 | 1.01 | 0.93 | 1.03 | 1.05 |
| 5.75 | 0.95 | 1.08 | 1.07 | 0.93 | 1.02 | 1.13 | 1.04 | 1.01 | 1.03 | 0.81 | 1.01 | 1.04 | 0.97 | 1.05 | 1.03 |
| 5.85 | 0.97 | 1.07 | 1.07 | 0.95 | 1.02 | 1.10 | 1.06 | 1.03 | 1.06 | 0.78 | 1.03 | 1.01 | 0.90 | 1.05 | 1.03 |
| 5.95 | 0.96 | 0.99 | 1.07 | 0.98 | 1.03 | 1.08 | 1.07 | 0.97 | 1.02 | 0.82 | 1.06 | 1.02 | 0.97 | 1.02 | 1.00 |

At 1460 K:

| r (Å) | Li–Li | Li–Na | Li–P | Li–Cu | Li–In | Na–Na | Na–P | Na–Cu | Na–In | P–P | P–Cu | P–In | Cu–Cu | Cu–In | In–In |
| --- | --- | --- | --- | --- | --- | --- | --- | --- | --- | --- | --- | --- | --- | --- | --- |
| 1.85 | 0 | 0 | 0 | 0 | 0 | 0 | 0 | 0 | 0 | 0 | 0 | 0 | 0 | 0 | 0 |
| 1.95 | 0.01 | 0 | 0.04 | 0.01 | 0 | 0 | 0 | 0 | 0 | 0.05 | 0.22 | 0 | 0 | 0 | 0 |
| 2.05 | 0.07 | 0 | 0.23 | 0.13 | 0 | 0 | 0 | 0 | 0 | 0.33 | 1.65 | 0 | 0.04 | 0 | 0 |
| 2.15 | 0.15 | 0.01 | 1.03 | 0.30 | 0 | 0.01 | 0 | 0 | 0 | 0.87 | 4.59 | 0.01 | 0.27 | 0.01 | 0 |
| 2.25 | 0.28 | 0.03 | 2.04 | 0.62 | 0.03 | 0.02 | 0.03 | 0.04 | 0 | 0.87 | 5.96 | 0.09 | 0.84 | 0.11 | 0 |
| 2.35 | 0.47 | 0.11 | 3.32 | 1.10 | 0.11 | 0.06 | 0.16 | 0.10 | 0 | 0.60 | 4.87 | 0.61 | 1.71 | 0.52 | 0 |
| 2.45 | 0.79 | 0.24 | 3.75 | 1.61 | 0.33 | 0.08 | 0.54 | 0.30 | 0.01 | 0.34 | 3.53 | 1.50 | 2.52 | 1.24 | 0.03 |
| 2.55 | 1.02 | 0.38 | 3.61 | 1.82 | 0.59 | 0.24 | 1.21 | 0.57 | 0.04 | 0.12 | 2.25 | 2.25 | 2.53 | 1.95 | 0.15 |
| 2.65 | 1.37 | 0.68 | 3.24 | 1.92 | 0.90 | 0.31 | 1.92 | 0.92 | 0.16 | 0.09 | 1.33 | 2.29 | 2.36 | 2.37 | 0.54 |
| 2.75 | 1.37 | 0.84 | 2.69 | 1.92 | 1.24 | 0.49 | 2.51 | 1.21 | 0.39 | 0.06 | 0.84 | 2.17 | 2.04 | 2.48 | 1.28 |
| 2.85 | 1.45 | 1.07 | 2.07 | 1.75 | 1.54 | 0.85 | 2.65 | 1.41 | 0.66 | 0.05 | 0.60 | 1.69 | 1.75 | 2.24 | 1.93 |
| 2.95 | 1.60 | 1.21 | 1.67 | 1.66 | 1.68 | 0.91 | 2.74 | 1.44 | 0.97 | 0.06 | 0.46 | 1.40 | 1.45 | 2.01 | 2.24 |
| 3.05 | 1.55 | 1.42 | 1.38 | 1.59 | 1.55 | 1.36 | 2.35 | 1.46 | 1.29 | 0.06 | 0.41 | 1.14 | 1.22 | 1.66 | 2.41 |
| 3.15 | 1.46 | 1.49 | 1.15 | 1.39 | 1.52 | 1.30 | 2.14 | 1.45 | 1.40 | 0.10 | 0.39 | 0.93 | 1.08 | 1.41 | 2.33 |
| 3.25 | 1.49 | 1.43 | 0.93 | 1.22 | 1.43 | 1.48 | 1.85 | 1.38 | 1.44 | 0.14 | 0.37 | 0.78 | 0.95 | 1.26 | 2.27 |
| 3.35 | 1.35 | 1.43 | 0.82 | 1.13 | 1.37 | 1.64 | 1.55 | 1.29 | 1.50 | 0.23 | 0.36 | 0.69 | 0.89 | 1.11 | 2.02 |
| 3.45 | 1.32 | 1.36 | 0.76 | 0.97 | 1.19 | 1.59 | 1.37 | 1.18 | 1.43 | 0.30 | 0.38 | 0.64 | 0.75 | 0.96 | 1.84 |
| 3.55 | 1.14 | 1.31 | 0.65 | 0.97 | 1.17 | 1.60 | 1.12 | 1.14 | 1.43 | 0.42 | 0.42 | 0.60 | 0.79 | 0.89 | 1.56 |
| 3.65 | 1.10 | 1.26 | 0.64 | 0.89 | 1.00 | 1.62 | 1.03 | 1.07 | 1.31 | 0.60 | 0.46 | 0.61 | 0.83 | 0.85 | 1.36 |
| 3.75 | 0.99 | 1.13 | 0.62 | 0.92 | 0.96 | 1.46 | 0.91 | 0.99 | 1.19 | 0.72 | 0.53 | 0.64 | 0.81 | 0.82 | 1.27 |
| 3.85 | 0.96 | 1.11 | 0.65 | 0.84 | 0.86 | 1.49 | 0.91 | 0.87 | 1.09 | 1.00 | 0.59 | 0.67 | 0.84 | 0.80 | 1.19 |
| 3.95 | 0.99 | 1.01 | 0.65 | 0.85 | 0.86 | 1.29 | 0.82 | 0.84 | 1.02 | 1.22 | 0.67 | 0.74 | 0.92 | 0.83 | 1.15 |
| 4.05 | 0.91 | 0.98 | 0.64 | 0.93 | 0.78 | 1.30 | 0.75 | 0.87 | 0.96 | 1.49 | 0.76 | 0.75 | 0.96 | 0.80 | 0.98 |
| 4.15 | 0.98 | 0.98 | 0.66 | 0.97 | 0.78 | 1.14 | 0.73 | 0.88 | 0.89 | 1.71 | 0.80 | 0.81 | 0.98 | 0.85 | 0.97 |
| 4.25 | 0.93 | 0.89 | 0.74 | 1.00 | 0.74 | 1.11 | 0.76 | 0.84 | 0.80 | 1.90 | 0.86 | 0.88 | 0.98 | 0.87 | 0.96 |
| 4.35 | 0.97 | 0.90 | 0.75 | 1.07 | 0.80 | 1.04 | 0.78 | 0.86 | 0.80 | 2.01 | 0.93 | 0.95 | 1.00 | 0.90 | 0.93 |
| 4.45 | 1.08 | 0.90 | 0.79 | 1.16 | 0.78 | 1.00 | 0.76 | 0.86 | 0.73 | 1.99 | 1.03 | 0.98 | 1.01 | 0.91 | 0.93 |
| 4.55 | 1.16 | 0.91 | 0.80 | 1.15 | 0.81 | 0.83 | 0.78 | 0.96 | 0.75 | 1.92 | 1.06 | 0.96 | 0.97 | 0.94 | 0.92 |
| 4.65 | 1.09 | 0.94 | 0.87 | 1.10 | 0.85 | 0.90 | 0.80 | 1.00 | 0.77 | 1.69 | 1.07 | 1.03 | 0.95 | 1.01 | 0.92 |
| 4.75 | 1.19 | 0.93 | 0.92 | 1.05 | 0.88 | 0.91 | 0.83 | 1.00 | 0.77 | 1.52 | 1.11 | 1.06 | 0.89 | 0.99 | 0.97 |
| 4.85 | 1.16 | 0.94 | 0.93 | 1.05 | 0.92 | 0.93 | 0.85 | 1.10 | 0.76 | 1.35 | 1.14 | 1.04 | 0.92 | 1.05 | 0.99 |
| 4.95 | 1.14 | 0.99 | 1.01 | 0.98 | 0.94 | 0.84 | 0.86 | 1.05 | 0.82 | 1.17 | 1.11 | 1.08 | 0.96 | 1.05 | 1.04 |
| 5.05 | 1.10 | 1.06 | 1.02 | 1.01 | 0.97 | 0.94 | 0.90 | 1.04 | 0.85 | 1.15 | 1.10 | 1.02 | 0.91 | 1.01 | 1.04 |
| 5.15 | 1.07 | 1.08 | 1.03 | 0.96 | 0.96 | 0.96 | 0.92 | 1.03 | 0.84 | 1.04 | 1.09 | 1.01 | 0.91 | 1.07 | 1.05 |
| 5.25 | 1.02 | 1.10 | 1.02 | 0.97 | 1.01 | 0.91 | 0.94 | 1.01 | 0.93 | 0.97 | 1.08 | 1.00 | 0.92 | 1.06 | 1.01 |
| 5.35 | 0.97 | 1.07 | 1.05 | 0.95 | 0.93 | 1.06 | 0.99 | 1.05 | 0.95 | 1.00 | 1.07 | 0.98 | 0.93 | 1.08 | 1.13 |
| 5.45 | 0.97 | 1.05 | 1.05 | 0.99 | 0.97 | 1.09 | 0.96 | 0.97 | 0.94 | 0.91 | 1.03 | 1.00 | 0.94 | 1.04 | 1.10 |
| 5.55 | 1.01 | 1.07 | 1.07 | 0.99 | 0.96 | 1.05 | 1.05 | 0.97 | 0.96 | 0.89 | 1.03 | 1.01 | 0.93 | 1.03 | 1.09 |
| 5.65 | 0.98 | 1.05 | 1.07 | 0.96 | 1.00 | 1.05 | 1.05 | 1.00 | 1.02 | 0.87 | 1.03 | 0.99 | 0.93 | 1.01 | 1.10 |
| 5.75 | 0.96 | 1.02 | 1.07 | 1.00 | 0.97 | 1.08 | 1.03 | 1.01 | 0.96 | 0.85 | 1.07 | 0.97 | 0.90 | 1.04 | 1.10 |
| 5.85 | 0.93 | 1.03 | 1.09 | 0.96 | 1.02 | 1.14 | 1.07 | 0.98 | 1.01 | 0.86 | 1.04 | 0.94 | 0.94 | 1.06 | 1.12 |
| 5.95 | 0.99 | 1.05 | 1.09 | 1.00 | 1.00 | 1.09 | 1.04 | 1.00 | 0.99 | 0.82 | 1.07 | 0.96 | 0.95 | 1.03 | 1.13 |

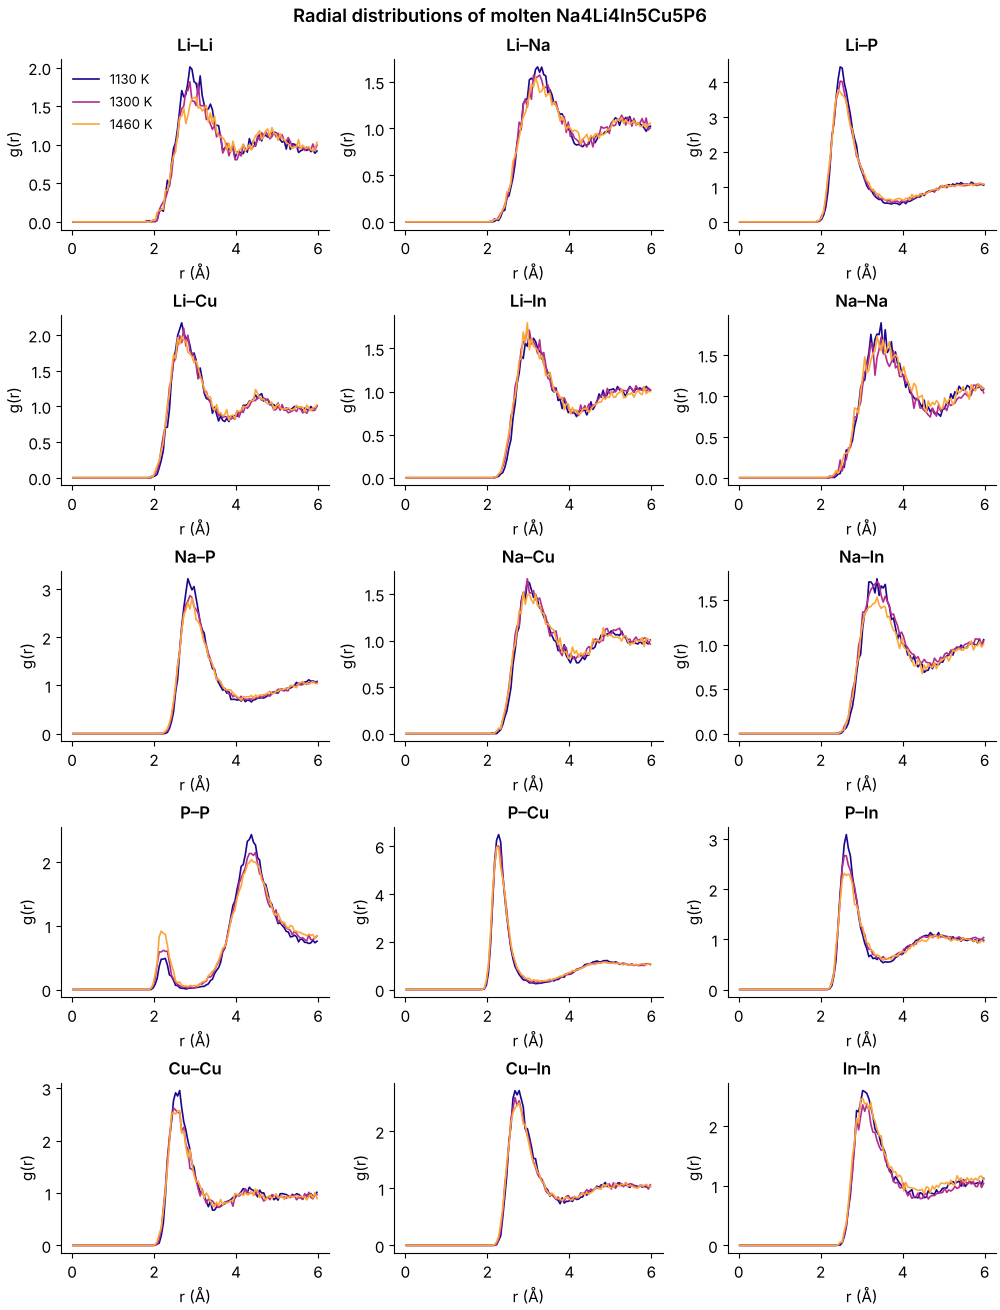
The radial distribution of each pair of elements in molten Na4Li4In5Cu5P6, at 1130, 1300 and 1460 K.

The number of neighbours is the integral of 4πr²ρ g(r) out to the minimum after the first peak, on the finer steps. A peak under 0.8 doesn't count, and a pair is left out unless g(r), smoothed, then falls to under 1 and under 0.6 of the peak within the range gathered.

| T (K) | Pair | Peak (Å) | Height | Minimum (Å) | Of the second round the first | Of the first round the second |
| --- | --- | --- | --- | --- | --- | --- |
| 1130 | Li–Li | 2.88 | 2.0 | 4.05 | 2.23 | 2.23 |
| 1300 | Li–Li | 2.88 | 1.8 | 4.05 | 2.03 | 2.03 |
| 1460 | Li–Li | 3.03 | 1.6 | 4.05 | 2.00 | 2.00 |
| 1130 | Li–Na | 3.23 | 1.7 | 4.35 | 2.43 | 2.43 |
| 1300 | Li–Na | 3.28 | 1.6 | 4.40 | 2.44 | 2.44 |
| 1130 | Li–P | 2.48 | 4.4 | 3.90 | 3.45 | 2.30 |
| 1300 | Li–P | 2.48 | 4.0 | 3.95 | 3.43 | 2.28 |
| 1460 | Li–P | 2.43 | 3.8 | 3.80 | 3.21 | 2.14 |
| 1130 | Li–Cu | 2.68 | 2.2 | 3.75 | 2.18 | 1.74 |
| 1300 | Li–Cu | 2.73 | 2.1 | 3.90 | 2.38 | 1.91 |
| 1460 | Li–Cu | 2.68 | 2.0 | 3.90 | 2.34 | 1.87 |
| 1130 | Li–In | 3.03 | 1.7 | 4.20 | 2.52 | 2.02 |
| 1300 | Li–In | 2.98 | 1.7 | 4.15 | 2.50 | 2.00 |
| 1460 | Li–In | 2.98 | 1.8 | 4.25 | 2.57 | 2.05 |
| 1130 | Na–Na | 3.48 | 1.9 | 4.90 | 3.61 | 3.61 |
| 1300 | Na–Na | 3.48 | 1.7 | 4.65 | 2.94 | 2.94 |
| 1460 | Na–Na | 3.38 | 1.7 | 4.60 | 2.97 | 2.97 |
| 1130 | Na–P | 2.83 | 3.2 | 4.35 | 4.33 | 2.89 |
| 1300 | Na–P | 2.88 | 2.9 | 4.30 | 4.14 | 2.76 |
| 1460 | Na–P | 2.93 | 2.8 | 4.15 | 3.74 | 2.49 |
| 1130 | Na–Cu | 2.98 | 1.6 | 4.25 | 2.59 | 2.08 |
| 1300 | Na–Cu | 2.98 | 1.7 | 4.15 | 2.46 | 1.97 |
| 1460 | Na–Cu | 2.88 | 1.5 | 4.00 | 2.13 | 1.70 |
| 1130 | Na–In | 3.38 | 1.7 | 4.60 | 3.37 | 2.70 |
| 1300 | Na–In | 3.38 | 1.7 | 4.70 | 3.66 | 2.93 |
| 1460 | Na–In | 3.38 | 1.5 | 4.55 | 2.99 | 2.39 |
| 1130 | P–P | 4.38 | 2.4 | 5.80 | 9.17 | 9.17 |
| 1300 | P–P | 4.48 | 2.1 | 5.70 | 8.58 | 8.58 |
| 1460 | P–P | 2.18 | 0.9 | 2.85 | 0.24 | 0.24 |
| 1130 | P–Cu | 2.27 | 6.5 | 3.25 | 1.79 | 2.15 |
| 1300 | P–Cu | 2.27 | 6.0 | 3.25 | 1.79 | 2.15 |
| 1460 | P–Cu | 2.23 | 6.0 | 3.35 | 1.84 | 2.20 |
| 1130 | P–In | 2.62 | 3.1 | 3.60 | 1.69 | 2.02 |
| 1300 | P–In | 2.58 | 2.7 | 3.65 | 1.72 | 2.06 |
| 1460 | P–In | 2.58 | 2.3 | 3.60 | 1.57 | 1.88 |
| 1130 | Cu–Cu | 2.62 | 3.0 | 3.50 | 1.93 | 1.93 |
| 1300 | Cu–Cu | 2.48 | 2.6 | 3.60 | 1.94 | 1.94 |
| 1460 | Cu–Cu | 2.62 | 2.6 | 3.50 | 1.80 | 1.80 |
| 1130 | Cu–In | 2.78 | 2.7 | 3.90 | 2.55 | 2.55 |
| 1300 | Cu–In | 2.68 | 2.6 | 3.80 | 2.31 | 2.31 |
| 1460 | Cu–In | 2.78 | 2.5 | 3.85 | 2.31 | 2.31 |
| 1130 | In–In | 3.03 | 2.6 | 4.35 | 3.64 | 3.64 |
| 1300 | In–In | 3.12 | 2.4 | 4.45 | 3.56 | 3.56 |
| 1460 | In–In | 3.03 | 2.5 | 4.50 | 3.92 | 3.92 |

The same integral, out to about a covalent bond's length, shows bonds between elements that were given negative nominal charges, which those charges don't allow for. The crystal's are counted for as many atoms. All runs began from one melt, so any beyond the crystal's may have formed while that was made.

| T (K) | Pair | Within (Å) | Bonds in the box |
| --- | --- | --- | --- |
| crystal at rest | P–P | 2.45 | 0.0 |
| 1130 | P–P | 2.45 | 5.0 |
| 1300 | P–P | 2.45 | 7.2 |
| 1460 | P–P | 2.45 | 9.6 |

## Diffusion

The mean squared displacement of Li, in Å²:

| Time (ps) | 1130 K | 1300 K | 1460 K |
| --- | --- | --- | --- |
| 0.1 | 0.89 | 1.13 | 1.29 |
| 0.2 | 1.30 | 1.73 | 2.04 |
| 0.3 | 1.71 | 2.35 | 2.81 |
| 0.4 | 2.09 | 2.94 | 3.56 |
| 0.7 | 3.15 | 4.60 | 5.72 |
| 1.2 | 4.80 | 7.28 | 9.26 |
| 1.9 | 6.98 | 10.93 | 13.98 |
| 3.1 | 10.70 | 17.06 | 21.92 |
| 5.0 | 16.58 | 26.98 | 34.73 |
| 7.5 | 24.29 | 39.75 | 52.29 |
| 10.0 | 31.76 | 53.20 | 69.18 |
| 12.5 | 38.42 | 66.42 | 85.32 |
| 15.0 | 45.36 | 79.11 | 101.64 |
| 17.5 | 51.31 | 93.71 | 117.91 |
| 20.0 | 56.90 | 108.43 | 134.12 |

The mean squared displacement of Na, in Å²:

| Time (ps) | 1130 K | 1300 K | 1460 K |
| --- | --- | --- | --- |
| 0.1 | 0.71 | 0.84 | 0.95 |
| 0.2 | 1.23 | 1.52 | 1.82 |
| 0.3 | 1.59 | 2.05 | 2.51 |
| 0.4 | 1.93 | 2.58 | 3.18 |
| 0.7 | 2.85 | 4.09 | 5.10 |
| 1.2 | 4.24 | 6.53 | 8.34 |
| 1.9 | 6.16 | 9.93 | 12.83 |
| 3.1 | 9.31 | 15.68 | 20.41 |
| 5.0 | 14.25 | 24.47 | 32.13 |
| 7.5 | 20.85 | 35.84 | 47.03 |
| 10.0 | 27.89 | 46.60 | 62.01 |
| 12.5 | 34.33 | 57.11 | 76.73 |
| 15.0 | 41.33 | 66.84 | 91.78 |
| 17.5 | 47.66 | 77.22 | 105.74 |
| 20.0 | 54.33 | 86.75 | 118.93 |

The mean squared displacement of P, in Å²:

| Time (ps) | 1130 K | 1300 K | 1460 K |
| --- | --- | --- | --- |
| 0.1 | 0.33 | 0.41 | 0.47 |
| 0.2 | 0.56 | 0.76 | 0.89 |
| 0.3 | 0.75 | 1.04 | 1.26 |
| 0.4 | 0.91 | 1.30 | 1.60 |
| 0.7 | 1.31 | 2.02 | 2.55 |
| 1.2 | 1.87 | 3.11 | 4.06 |
| 1.9 | 2.60 | 4.58 | 6.09 |
| 3.1 | 3.83 | 7.03 | 9.53 |
| 5.0 | 5.74 | 10.92 | 14.57 |
| 7.5 | 8.33 | 15.92 | 21.22 |
| 10.0 | 11.07 | 20.95 | 28.01 |
| 12.5 | 13.65 | 25.90 | 35.02 |
| 15.0 | 16.29 | 30.91 | 41.57 |
| 17.5 | 18.74 | 35.58 | 47.96 |
| 20.0 | 21.25 | 40.24 | 54.34 |

The mean squared displacement of Cu, in Å²:

| Time (ps) | 1130 K | 1300 K | 1460 K |
| --- | --- | --- | --- |
| 0.1 | 0.30 | 0.36 | 0.40 |
| 0.2 | 0.71 | 0.89 | 1.00 |
| 0.3 | 1.02 | 1.33 | 1.52 |
| 0.4 | 1.26 | 1.69 | 1.98 |
| 0.7 | 1.88 | 2.68 | 3.24 |
| 1.2 | 2.81 | 4.20 | 5.29 |
| 1.9 | 4.04 | 6.22 | 7.99 |
| 3.1 | 6.06 | 9.62 | 12.53 |
| 5.0 | 9.19 | 14.87 | 19.39 |
| 7.5 | 13.61 | 21.52 | 28.45 |
| 10.0 | 17.93 | 28.53 | 37.68 |
| 12.5 | 22.63 | 35.41 | 46.31 |
| 15.0 | 26.82 | 42.43 | 55.11 |
| 17.5 | 31.19 | 49.48 | 62.62 |
| 20.0 | 35.83 | 57.14 | 70.32 |

The mean squared displacement of In, in Å²:

| Time (ps) | 1130 K | 1300 K | 1460 K |
| --- | --- | --- | --- |
| 0.1 | 0.20 | 0.23 | 0.26 |
| 0.2 | 0.55 | 0.68 | 0.75 |
| 0.3 | 0.88 | 1.13 | 1.28 |
| 0.4 | 1.18 | 1.56 | 1.79 |
| 0.7 | 1.93 | 2.71 | 3.28 |
| 1.2 | 2.99 | 4.50 | 5.65 |
| 1.9 | 4.36 | 6.94 | 8.92 |
| 3.1 | 6.71 | 10.95 | 14.43 |
| 5.0 | 10.38 | 17.16 | 23.18 |
| 7.5 | 14.97 | 25.34 | 34.60 |
| 10.0 | 19.66 | 33.81 | 45.63 |
| 12.5 | 24.20 | 41.31 | 56.82 |
| 15.0 | 28.32 | 49.19 | 67.65 |
| 17.5 | 32.03 | 56.59 | 78.49 |
| 20.0 | 36.42 | 63.63 | 86.71 |

D is a sixth of the slope between a tenth and four tenths of the run, with an error from resampling the atoms. The table has it in 10⁻⁵ cm²/s, which is a tenth of an Å²/ps.

| Element | 1130 K | 1300 K | 1460 K |
| --- | --- | --- | --- |
| Li | 4.49 ± 0.38 | 9.00 ± 0.72 | 11.00 ± 0.83 |
| Na | 4.46 ± 0.28 | 6.90 ± 0.50 | 9.70 ± 0.75 |
| P | 1.73 ± 0.10 | 3.27 ± 0.18 | 4.44 ± 0.26 |
| Cu | 2.95 ± 0.21 | 4.68 ± 0.38 | 5.68 ± 0.44 |
| In | 2.88 ± 0.19 | 5.17 ± 0.32 | 7.15 ± 0.48 |

## Viscosity

The viscosity is V/kT times the integral of a shear stress's correlation with itself. Five independent shear stresses were followed, each in two halves of the run, and the error is the standard error of those ten. The table has the integral in mPa s against its upper limit.

| Limit (ps) | 1130 K | 1300 K | 1460 K |
| --- | --- | --- | --- |
| 0.2 | 1.65 ± 0.09 | 1.44 ± 0.10 | 1.07 ± 0.05 |
| 0.4 | 2.28 ± 0.16 | 1.81 ± 0.17 | 1.20 ± 0.07 |
| 0.6 | 2.75 ± 0.20 | 2.05 ± 0.23 | 1.26 ± 0.11 |
| 0.8 | 3.02 ± 0.25 | 2.18 ± 0.27 | 1.31 ± 0.13 |
| 1.0 | 3.29 ± 0.31 | 2.28 ± 0.30 | 1.35 ± 0.15 |
| 1.2 | 3.44 ± 0.37 | 2.31 ± 0.30 | 1.33 ± 0.15 |
| 1.4 | 3.54 ± 0.43 | 2.46 ± 0.31 | 1.30 ± 0.16 |
| 1.6 | 3.56 ± 0.49 | 2.59 ± 0.36 | 1.19 ± 0.20 |
| 1.8 | 3.60 ± 0.56 | 2.69 ± 0.40 | 1.15 ± 0.22 |
| 2.0 | 3.59 ± 0.59 | 2.72 ± 0.41 | 1.20 ± 0.23 |
| 2.2 | 3.66 ± 0.61 | 2.70 ± 0.41 | 1.24 ± 0.24 |
| 2.4 | 3.67 ± 0.63 | 2.75 ± 0.42 | 1.27 ± 0.24 |
| 2.6 | 3.70 ± 0.64 | 2.84 ± 0.43 | 1.28 ± 0.24 |
| 2.8 | 3.77 ± 0.67 | 2.85 ± 0.42 | 1.28 ± 0.26 |
| 3.0 | 3.84 ± 0.69 | 2.77 ± 0.44 | 1.33 ± 0.25 |
| 3.2 | 3.84 ± 0.74 | 2.69 ± 0.47 | 1.32 ± 0.24 |
| 3.4 | 3.92 ± 0.79 | 2.62 ± 0.49 | 1.30 ± 0.24 |
| 3.6 | 4.00 ± 0.86 | 2.68 ± 0.53 | 1.34 ± 0.26 |
| 3.8 | 3.98 ± 0.93 | 2.71 ± 0.58 | 1.34 ± 0.30 |
| 4.0 | 3.88 ± 0.98 | 2.84 ± 0.64 | 1.31 ± 0.32 |

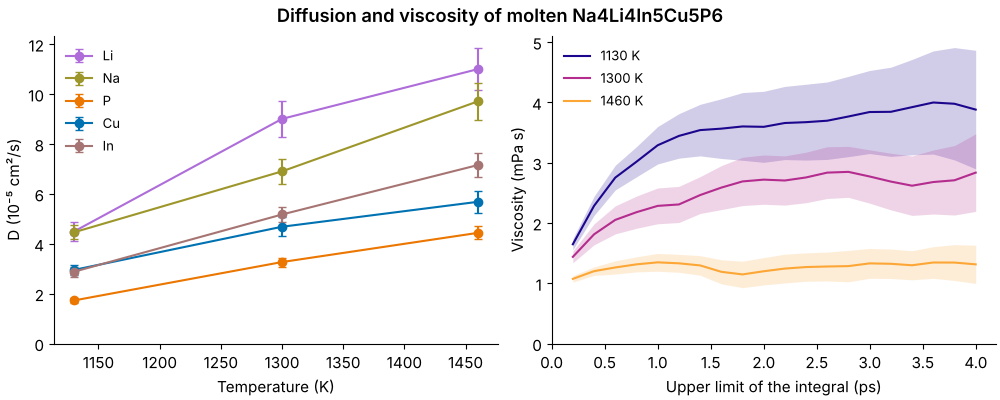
Each element's diffusion coefficient in molten Na4Li4In5Cu5P6 against temperature (left), and the Green–Kubo integral of its shear stress with its standard error (right). Its noise grows with the limit, so a viscosity is read from the first stretch that rises by under 15%, if there is one, and leaves out any later drift.

Noise grows with the limit, so the value taken is the mean over the first stretch, from 0.6, 1, 1.4 or 2 ps to twice that, in which the integral rises by under 15%. Half that stretch's change is added to its error in quadrature. Failing such a stretch the last is used, and gives only a lower limit if the rise is larger than the error. At 1130 K it is 3.51 ± 0.48 mPa s, from 1 to 2 ps. At 1300 K it is 2.21 ± 0.30 mPa s, from 0.6 to 1.2 ps. At 1460 K it is 1.31 ± 0.14 mPa s, from 0.6 to 1.2 ps.
